# Local structure and the atoms' vibrations: Co12PbO19, polymorph S1

The nominal charges in Co12PbO19 are Co +3, Pb +2 and O -2.

The phonons here are calculated in the learned interatomic potential that was used for the structure search.

Total scattering and X-ray absorption fine structure see distances between atoms, blurred by vibration. Neighbours tend to move together, so the blur is less than their separate motions would give. For two atoms joined by the unit vector d, the mean square relative displacement is σ² = d·U₁·d + d·U₂·d − 2⟨(d·u₁)(d·u₂)⟩, where U is an atom's own mean square displacement and the last term is summed over all the phonons with their phases.

## Polymorph S1

The phonons are the learned potential's, from a supercell of 3520 atoms and a mesh of 10×10×2 wave vectors. Distances are those of its static structure, with no thermal expansion.

### Near contacts

Each row is a set of contacts that symmetry makes equal, in the first shell of its two elements. Two elements are listed if their shortest distance is within 1.25 times the larger of their nearest-neighbour distances. A shell ends at the widest gap in their distances that begins within 1.35 times the shortest. σ² is in Å². The last column is the share of the two atoms' separate motion at 300 K that their moving together removes.

| Pair | Length (Å) | In the primitive cell | σ² at 20 K | σ² at 100 K | σ² at 200 K | σ² at 300 K | σ² at 450 K | σ² at 600 K | Correlation |
| --- | --- | --- | --- | --- | --- | --- | --- | --- | --- |
| Co–O | 1.838 | 3 | 0.0023 | 0.0024 | 0.0027 | 0.0031 | 0.0040 | 0.0049 | 54% |
| Co–O | 1.850 | 3 | 0.0024 | 0.0024 | 0.0025 | 0.0028 | 0.0034 | 0.0041 | 58% |
| Co–O | 1.850 | 6 | 0.0023 | 0.0023 | 0.0024 | 0.0027 | 0.0033 | 0.0041 | 55% |
| Co–O | 1.854 | 3 | 0.0027 | 0.0028 | 0.0032 | 0.0038 | 0.0049 | 0.0062 | 56% |
| Co–O | 1.860 | 6 | 0.0023 | 0.0023 | 0.0024 | 0.0027 | 0.0033 | 0.0041 | 54% |
| Co–O | 1.869 | 3 | 0.0022 | 0.0022 | 0.0023 | 0.0026 | 0.0031 | 0.0038 | 58% |
| Co–O | 1.873 | 3 | 0.0024 | 0.0024 | 0.0025 | 0.0028 | 0.0035 | 0.0043 | 56% |
| Co–O | 1.878 | 3 | 0.0024 | 0.0024 | 0.0025 | 0.0028 | 0.0035 | 0.0043 | 53% |
| Co–O | 1.879 | 3 | 0.0024 | 0.0024 | 0.0025 | 0.0029 | 0.0035 | 0.0043 | 52% |
| Co–O | 1.879 | 3 | 0.0023 | 0.0023 | 0.0025 | 0.0027 | 0.0033 | 0.0041 | 57% |
| Co–O | 1.880 | 3 | 0.0024 | 0.0025 | 0.0026 | 0.0029 | 0.0036 | 0.0044 | 55% |
| Co–O | 1.883 | 6 | 0.0024 | 0.0024 | 0.0025 | 0.0028 | 0.0034 | 0.0042 | 56% |
| Co–O | 1.889 | 3 | 0.0025 | 0.0025 | 0.0026 | 0.0029 | 0.0036 | 0.0044 | 54% |
| Co–O | 1.889 | 3 | 0.0023 | 0.0023 | 0.0025 | 0.0027 | 0.0034 | 0.0041 | 56% |
| Co–O | 1.890 | 6 | 0.0024 | 0.0024 | 0.0026 | 0.0029 | 0.0036 | 0.0044 | 53% |
| Co–O | 1.891 | 3 | 0.0024 | 0.0024 | 0.0026 | 0.0030 | 0.0037 | 0.0046 | 48% |
| Co–O | 1.891 | 3 | 0.0024 | 0.0024 | 0.0026 | 0.0030 | 0.0038 | 0.0047 | 48% |
| Co–O | 1.892 | 3 | 0.0024 | 0.0024 | 0.0025 | 0.0028 | 0.0034 | 0.0042 | 56% |
| Co–O | 1.892 | 1 | 0.0023 | 0.0023 | 0.0025 | 0.0029 | 0.0036 | 0.0044 | 62% |
| Co–O | 1.899 | 3 | 0.0025 | 0.0025 | 0.0026 | 0.0029 | 0.0037 | 0.0045 | 51% |
| Co–O | 1.901 | 6 | 0.0025 | 0.0025 | 0.0026 | 0.0029 | 0.0037 | 0.0045 | 55% |
| Co–O | 1.902 | 3 | 0.0024 | 0.0025 | 0.0027 | 0.0031 | 0.0038 | 0.0047 | 50% |
| Co–O | 1.904 | 3 | 0.0023 | 0.0024 | 0.0026 | 0.0030 | 0.0037 | 0.0046 | 58% |
| Co–O | 1.904 | 6 | 0.0025 | 0.0025 | 0.0026 | 0.0029 | 0.0036 | 0.0045 | 54% |
| Co–O | 1.905 | 6 | 0.0025 | 0.0025 | 0.0026 | 0.0030 | 0.0037 | 0.0046 | 54% |
| Co–O | 1.905 | 3 | 0.0023 | 0.0024 | 0.0026 | 0.0030 | 0.0037 | 0.0046 | 58% |
| Co–O | 1.907 | 3 | 0.0025 | 0.0025 | 0.0026 | 0.0029 | 0.0036 | 0.0044 | 52% |
| Co–O | 1.914 | 3 | 0.0024 | 0.0024 | 0.0027 | 0.0031 | 0.0038 | 0.0048 | 57% |
| Co–O | 1.915 | 3 | 0.0025 | 0.0026 | 0.0027 | 0.0031 | 0.0039 | 0.0048 | 51% |
| Co–O | 1.917 | 3 | 0.0025 | 0.0025 | 0.0027 | 0.0030 | 0.0038 | 0.0046 | 53% |
| Co–O | 1.921 | 3 | 0.0024 | 0.0024 | 0.0026 | 0.0029 | 0.0036 | 0.0044 | 48% |
| Co–O | 1.921 | 6 | 0.0024 | 0.0025 | 0.0026 | 0.0029 | 0.0037 | 0.0045 | 49% |
| Co–O | 1.923 | 1 | 0.0025 | 0.0025 | 0.0028 | 0.0033 | 0.0042 | 0.0052 | 57% |
| Co–O | 1.924 | 3 | 0.0026 | 0.0026 | 0.0028 | 0.0031 | 0.0039 | 0.0049 | 51% |
| Co–O | 1.925 | 3 | 0.0024 | 0.0025 | 0.0027 | 0.0031 | 0.0039 | 0.0048 | 48% |
| Co–O | 1.931 | 3 | 0.0029 | 0.0029 | 0.0033 | 0.0039 | 0.0050 | 0.0063 | 45% |
| Co–O | 1.942 | 1 | 0.0026 | 0.0026 | 0.0030 | 0.0035 | 0.0045 | 0.0056 | 54% |
| Co–O | 1.977 | 3 | 0.0027 | 0.0028 | 0.0031 | 0.0037 | 0.0047 | 0.0059 | 40% |
| Co–O | 2.017 | 1 | 0.0033 | 0.0035 | 0.0043 | 0.0055 | 0.0074 | 0.0095 | 37% |
| Co–O | 2.060 | 1 | 0.0035 | 0.0038 | 0.0049 | 0.0063 | 0.0087 | 0.0111 | 25% |
| Co–O | 2.071 | 1 | 0.0043 | 0.0055 | 0.0080 | 0.0110 | 0.0156 | 0.0205 | 36% |
| Pb–O | 2.383 | 3 | 0.0034 | 0.0041 | 0.0057 | 0.0076 | 0.0107 | 0.0140 | 38% |
| Pb–O | 2.541 | 3 | 0.0041 | 0.0054 | 0.0082 | 0.0113 | 0.0162 | 0.0213 | 17% |
| Pb–O | 2.592 | 3 | 0.0044 | 0.0060 | 0.0092 | 0.0129 | 0.0186 | 0.0244 | 8% |
| Pb–O | 2.816 | 6 | 0.0063 | 0.0101 | 0.0169 | 0.0244 | 0.0358 | 0.0474 | −17% |
| Pb–O | 2.837 | 6 | 0.0065 | 0.0099 | 0.0165 | 0.0237 | 0.0349 | 0.0461 | −8% |

Where a shell is narrow, a measurement sees its thermal σ² and the static variance of its lengths added together. By kind, and split at any gap of over 0.2 Å, these are:

| Pair | Contacts in the primitive cell | Mean length (Å) | Static variance (Å²) | Thermal σ² at 20 K (Å²) | At 300 K | Range of lengths (Å) | Range of σ² at 300 K |
| --- | --- | --- | --- | --- | --- | --- | --- |
| Co–O | 135 | 1.898 | 0.0012 | 0.0025 | 0.0031 | 1.838 to 2.071 | 0.0026 to 0.0110 |
| Pb–O from 2.38 Å | 9 | 2.505 | 0.0079 | 0.0040 | 0.0106 | 2.383 to 2.592 | 0.0076 to 0.0129 |
| Pb–O from 2.82 Å | 12 | 2.826 | 0.0001 | 0.0064 | 0.0241 | 2.816 to 2.837 | 0.0237 to 0.0244 |

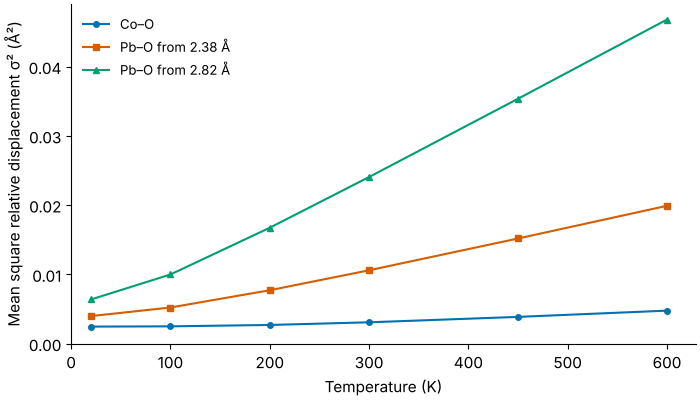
The mean σ² of each kind of near contact in S1. A stiff bond has a small value that rises slowly.

### Pair distribution

Every pair within 13.5 Å adds a Gaussian of variance σ² at its distance. With ρᵢⱼ(r) the pairs of two elements per Å and per atom, each counted from both of its atoms, ρ the atoms per Å³ and w an element's weight, G(r) = Σ wᵢ·wⱼ·ρᵢⱼ(r)/(⟨w⟩²·r) − 4πr·ρ. Here ρ = 1/9.365. For X-rays w is taken as the atomic number, and for neutrons it is the natural element's scattering length in pymatgen's table. At 300 K, in 1/Å²:

| r (Å) | X-rays | neutrons |
| --- | --- | --- |
| 1.20 | −1.61 | −1.61 |
| 1.30 | −1.74 | −1.74 |
| 1.40 | −1.88 | −1.88 |
| 1.50 | −2.01 | −2.01 |
| 1.60 | −2.15 | −2.15 |
| 1.70 | −2.22 | −2.22 |
| 1.80 | 0.78 | 0.56 |
| 1.90 | 7.67 | 6.97 |
| 2.00 | −0.52 | −0.67 |
| 2.10 | −2.65 | −2.66 |
| 2.20 | −2.87 | −2.86 |
| 2.30 | −2.76 | −2.59 |
| 2.40 | −2.23 | −0.86 |
| 2.50 | −1.17 | 2.86 |
| 2.60 | −1.84 | 3.09 |
| 2.70 | −1.07 | 3.28 |
| 2.80 | 5.77 | 5.92 |
| 2.90 | −0.03 | 1.81 |
| 3.00 | −3.21 | −1.10 |
| 3.10 | −2.90 | −1.25 |
| 3.20 | 1.23 | −1.02 |
| 3.30 | 9.97 | 0.21 |
| 3.40 | 9.16 | 0.13 |
| 3.50 | 5.78 | −0.36 |
| 3.60 | 0.74 | −2.40 |
| 3.70 | −2.16 | −1.13 |
| 3.80 | −2.58 | 0.52 |
| 3.90 | −3.76 | −2.38 |
| 4.00 | −4.43 | −3.52 |
| 4.10 | −4.28 | −2.93 |
| 4.20 | −2.86 | −1.45 |
| 4.30 | −1.42 | −0.94 |
| 4.40 | −0.31 | −0.43 |
| 4.50 | −1.50 | −0.73 |
| 4.60 | −0.71 | 2.23 |
| 4.70 | −1.13 | 3.19 |
| 4.80 | 0.89 | 4.96 |
| 4.90 | 2.71 | 6.65 |
| 5.00 | −0.13 | 4.76 |
| 5.10 | 2.81 | 1.33 |
| 5.20 | 4.29 | −2.23 |
| 5.30 | 0.35 | −2.91 |
| 5.40 | −2.93 | −3.54 |
| 5.50 | −1.79 | −2.98 |
| 5.60 | 4.55 | 0.62 |
| 5.70 | 1.41 | −1.41 |
| 5.80 | −0.92 | −2.96 |
| 5.90 | −0.30 | −0.92 |
| 6.00 | −0.68 | −0.64 |
| 6.10 | −0.53 | −0.12 |
| 6.20 | −0.62 | 0.94 |
| 6.30 | −0.74 | 1.19 |
| 6.40 | 0.39 | 1.44 |
| 6.50 | 5.43 | 1.26 |
| 6.60 | 5.71 | −0.08 |
| 6.70 | 1.65 | −0.23 |
| 6.80 | −2.36 | −0.30 |
| 6.90 | −4.57 | −1.25 |
| 7.00 | −3.98 | −1.05 |
| 7.10 | −3.04 | −0.30 |
| 7.20 | −3.78 | 2.29 |
| 7.30 | −3.09 | 4.17 |
| 7.40 | 1.89 | 3.39 |
| 7.50 | 0.35 | 1.85 |
| 7.60 | 2.06 | 0.04 |
| 7.70 | 2.96 | −2.16 |
| 7.80 | −0.49 | −3.12 |
| 7.90 | −1.43 | −3.19 |
| 8.00 | −1.10 | −3.05 |

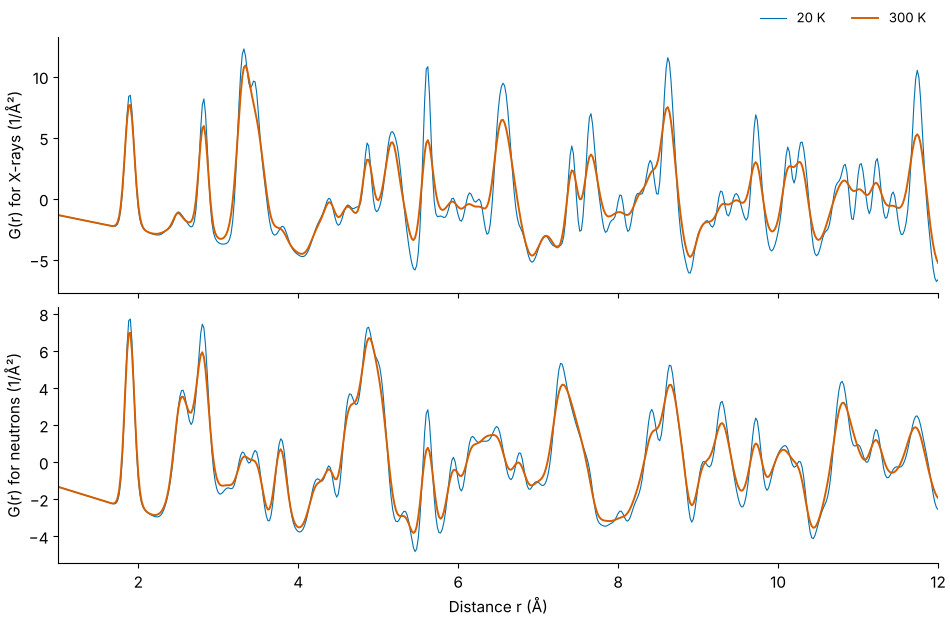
The reduced pair distribution function of S1 at 20 and 300 K, weighted for X-rays and for neutrons. The peaks' widths come from harmonic vibration alone, with no instrument's blur.

### Kinetic energies and isotopes

An atom's kinetic energy K is half of its share of every mode's energy, and its mean force constant is its mass times its mean square angular frequency. K exceeds the classical 3kT/2 by an amount that, when hot, goes as the force constant over the mass, so among one element's sites the stiffest draws the heavy isotopes most. Modes too soft to count elsewhere are given their classical energy here. For a nominal isotope one unit heavier than the element's mean mass m, whether or not it has one, ln β = (K/kT − 3/2)/(m + 1), to first order in the mass. For the first site below at 300 K that is (56.206/25.852 − 1.5)/(16.00 + 1) = 39.66×10⁻³. Between two phases at equilibrium the difference of their 1000 ln β is the vibrational part of the fractionation, per thousand. In the heaviest elements the nucleus's size matters more.

| Element | Atoms | Nearest neighbour (Å) | K at 20 K (meV) | K at 300 K | K at 600 K | Force constant (N/m) | 1000 ln β at 300 K | At 600 K |
| --- | --- | --- | --- | --- | --- | --- | --- | --- |
| O | 1 | 1.924 | 46.295 | 56.206 | 86.928 | 244 | 39.66 | 10.66 |
| O | 1 | 1.899 | 49.221 | 58.303 | 88.146 | 277 | 44.43 | 12.05 |
| O | 3 | 1.883 | 50.908 | 59.579 | 88.903 | 297 | 47.33 | 12.91 |
| O | 3 | 1.838 | 44.537 | 56.232 | 87.111 | 251 | 39.72 | 10.87 |
| O | 3 | 1.860 | 48.775 | 58.454 | 88.324 | 283 | 44.77 | 12.25 |
| O | 1 | 1.907 | 49.837 | 58.834 | 88.476 | 286 | 45.64 | 12.42 |
| O | 3 | 1.889 | 49.941 | 58.794 | 88.430 | 285 | 45.55 | 12.37 |
| O | 3 | 1.850 | 39.918 | 53.112 | 85.286 | 202 | 32.62 | 8.80 |
| O | 1 | 1.917 | 48.938 | 58.221 | 88.121 | 276 | 44.24 | 12.02 |
| O | 3 | 1.879 | 51.436 | 60.101 | 89.243 | 307 | 48.52 | 13.30 |
| O | 3 | 1.850 | 48.101 | 58.086 | 88.120 | 277 | 43.94 | 12.02 |
| O | 3 | 1.890 | 48.070 | 57.729 | 87.863 | 270 | 43.12 | 11.73 |
| O | 3 | 1.892 | 51.089 | 59.814 | 89.066 | 302 | 47.87 | 13.10 |
| O | 1 | 1.869 | 54.556 | 62.460 | 90.647 | 345 | 53.89 | 14.89 |
| O | 3 | 1.889 | 51.151 | 59.894 | 89.120 | 304 | 48.05 | 13.16 |
| O | 1 | 1.880 | 47.439 | 57.147 | 87.484 | 259 | 41.80 | 11.30 |
| O | 1 | 1.873 | 49.075 | 58.288 | 88.146 | 277 | 44.40 | 12.05 |
| O | 1 | 1.915 | 47.728 | 57.243 | 87.528 | 260 | 42.02 | 11.35 |
| Co | 3 | 1.860 | 33.273 | 49.054 | 83.017 | 522 | 6.63 | 1.76 |
| Co | 1 | 1.889 | 32.664 | 48.587 | 82.743 | 495 | 6.33 | 1.67 |
| Co | 3 | 1.850 | 32.864 | 48.880 | 82.922 | 513 | 6.52 | 1.73 |
| Co | 3 | 1.873 | 32.779 | 48.784 | 82.866 | 507 | 6.46 | 1.71 |
| Co | 1 | 1.878 | 31.236 | 47.867 | 82.353 | 457 | 5.87 | 1.55 |
| Co | 1 | 1.905 | 22.069 | 43.611 | 80.081 | 240 | 3.12 | 0.81 |
| Co | 3 | 1.869 | 33.158 | 49.003 | 82.987 | 519 | 6.60 | 1.75 |
| Co | 1 | 1.914 | 22.002 | 43.563 | 80.053 | 237 | 3.09 | 0.81 |
| Co | 1 | 1.879 | 30.729 | 47.642 | 82.237 | 446 | 5.72 | 1.51 |
| Co | 1 | 1.879 | 31.347 | 47.913 | 82.378 | 460 | 5.90 | 1.56 |
| Co | 1 | 1.850 | 31.776 | 48.326 | 82.613 | 483 | 6.16 | 1.63 |
| Co | 1 | 1.892 | 22.633 | 43.906 | 80.246 | 256 | 3.31 | 0.87 |
| Co | 1 | 1.889 | 33.910 | 49.459 | 83.244 | 544 | 6.89 | 1.84 |
| Co | 1 | 1.854 | 18.722 | 42.505 | 79.486 | 183 | 2.41 | 0.62 |
| Co | 1 | 1.902 | 29.528 | 46.830 | 81.774 | 401 | 5.20 | 1.36 |
| Co | 1 | 1.838 | 22.956 | 43.884 | 80.214 | 252 | 3.30 | 0.86 |
| Pb | 1 | 2.541 | 6.619 | 39.223 | 77.781 | 74 | 0.08 | 0.02 |
| Pb | 1 | 2.383 | 7.211 | 39.334 | 77.837 | 93 | 0.10 | 0.03 |

## Limits

As a test, six supercells were drawn from the harmonic phonons' own distribution of displacements, with zero-point motion. This is the rms force that the harmonic constants miss in them, as a share of the whole, at the first of 100, 300 and 600 K where it passes 40%. The test's supercell is smaller than the phonons', and has harmonic constants of its own. A large share need not shift an element's mean frequency much.

| T (K) | All atoms of S1 | O | Co | Pb |
| --- | --- | --- | --- | --- |
| 600 | 26% | 26% | 25% | 50% |

The motion is harmonic, so the peaks are symmetric. These values have no error bar of their own. The potential has no spins, so magnetic order, its heat capacity and its coupling to the lattice are left out. For Pb in S1 50% of the rms force isn't harmonic at 600 K, so that element's motion is rough from there. No separate long-range electric term is added to the phonons, so the splitting of longitudinal from transverse optical modes is missing at Γ and rough near it.
